# The vibrations of Zn4HI7

The nominal charges in Zn4HI7 are Zn +2, H -1 and I -1. These are the harmonic vibrations of its low states, in a learned interatomic potential.

## S1, at 0.0 meV/atom

Harmonic phonons, in a supercell of 120 atoms: the mean frequency is 5.55 THz and the highest 53.92 THz.
At Γ, in THz: 0.00 0.00 0.00 0.28 0.29 0.31 0.32 0.43 0.43 0.53 0.55 0.57 0.58 0.73 0.74 0.76 0.76 0.79 0.80 1.01 1.03 1.32 1.32 1.33 1.33 1.37 1.37 1.38 1.38 1.40 1.44 1.44 1.44 1.47 1.49 1.82 2.51 3.37 3.40 3.44 3.48 3.52 3.54 4.13 4.56 4.56 4.56 4.58 4.66 4.66 4.67 4.67 4.68 4.68 4.70 4.75 4.77 4.82 5.56 5.81 6.18 6.50 6.50 6.51 6.52 6.52 11.20 15.18 34.42 37.13 48.48 53.92
This small supercell only interpolates most wave vectors, so imaginary modes in it are weak evidence of instability. They came out at q = (0.5, 0, 0.5), 0.79i THz; q = (0.5, 0, 0), 0.79i THz; q = (0, 0.5, 0.5), 0.49i THz; q = (0, 0.5, 0), 0.49i THz.
On the mesh, 1.6% of the modes came out below 0.3i THz. Imaginary modes count as real in what follows.
The zero-point energy is 34.5 meV/atom. The vibrational free energy is -49.9 meV/atom at 300 K and -426.1 at 900 K, with entropies of 5.45 and 8.58 k per atom.

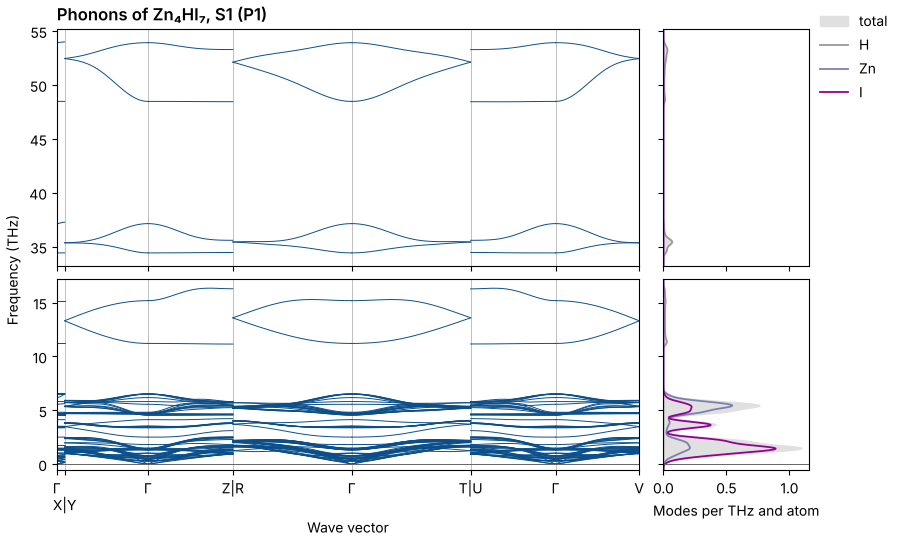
The phonon dispersion of S1, the lowest state, and its density of states by element, from finite displacements in a supercell of 768 atoms in the learned potential, with no splitting of longitudinal and transverse optical modes at Γ (the frequency axis is broken). No branch is imaginary. The search's smaller supercell had given 0.79i THz at q = (0.5, 0, 0.5), which this one doesn't bear out. The top tenth of the frequency range, which ends near 54.0 THz, is 99% H by kinetic energy, and the lowest 15% of the modes are 81% I and 19% Zn.

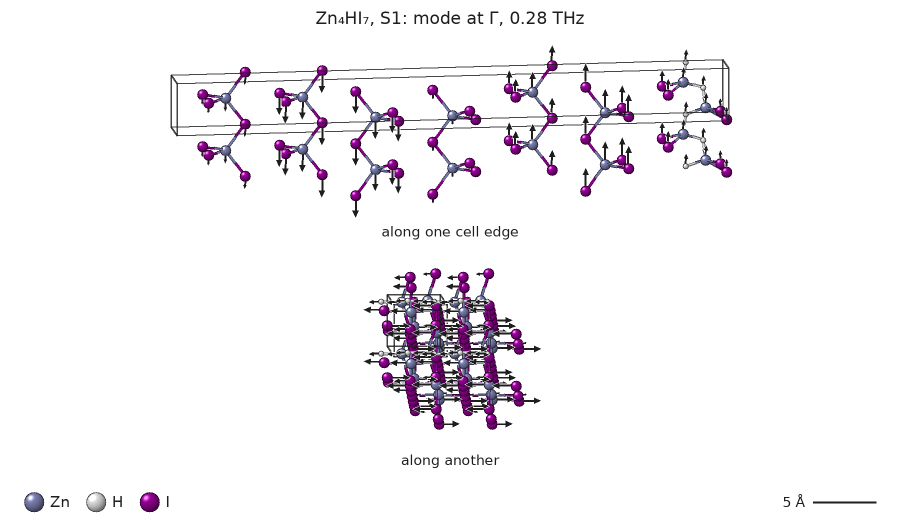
The lowest optical mode at Γ, in S1: 0.28 THz (10 cm⁻¹). By kinetic energy it is 77% I and 23% Zn. The arrows give the atoms' displacements, much enlarged and seen along two edges of the cell. Those under 15% of the largest are left out.

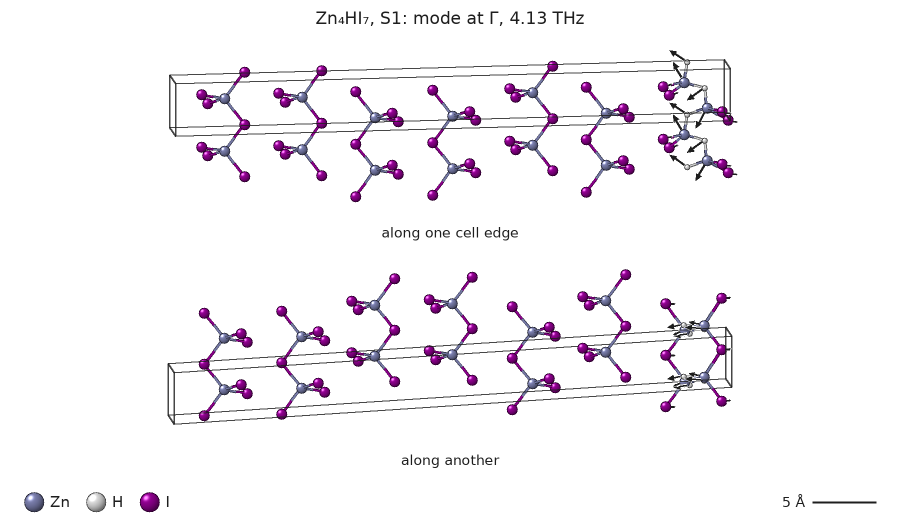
The mode at Γ in which Zn carries most of the motion, in S1: 4.13 THz (138 cm⁻¹). By kinetic energy it is 86% Zn and 13% I. The arrows give the atoms' displacements, much enlarged and seen along two edges of the cell. Those under 15% of the largest are left out.

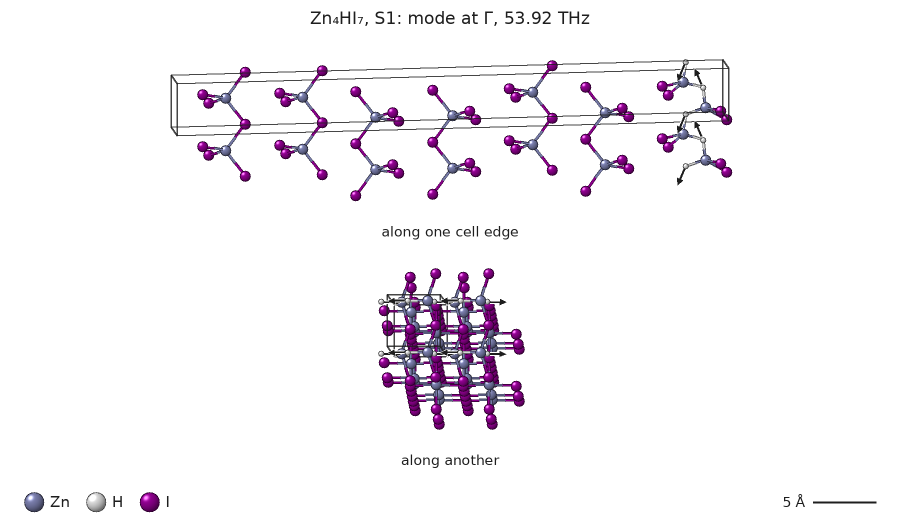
The highest mode at Γ, in S1: 53.92 THz (1799 cm⁻¹). By kinetic energy it is 99% H. The arrows give the atoms' displacements, much enlarged and seen along two edges of the cell. Those under 15% of the largest are left out.

## S2, at +0.9 meV/atom

Harmonic phonons, in a supercell of 120 atoms: the mean frequency is 5.54 THz and the highest 53.97 THz.
At Γ, in THz: 0.00 0.00 0.00 0.28 0.28 0.31 0.32 0.42 0.43 0.54 0.55 0.55 0.56 0.68 0.72 0.74 0.76 0.79 0.79 1.00 1.03 1.31 1.32 1.32 1.33 1.36 1.36 1.37 1.37 1.40 1.40 1.44 1.44 1.46 1.48 1.82 2.50 3.38 3.40 3.44 3.48 3.51 3.54 4.13 4.56 4.56 4.56 4.57 4.57 4.65 4.67 4.67 4.68 4.68 4.68 4.71 4.78 4.80 5.56 5.81 6.18 6.50 6.51 6.52 6.52 6.53 11.18 15.18 34.43 37.10 48.48 53.97
This small supercell only interpolates most wave vectors, so imaginary modes in it are weak evidence of instability. They came out at q = (0.5, 0, 0), 0.68i THz; q = (0.5, 0, 0.5), 0.68i THz; q = (0, 0.5, 0), 0.49i THz; q = (0, 0.5, 0.5), 0.49i THz.
On the mesh, 1.6% of the modes came out below 0.3i THz. Imaginary modes count as real in what follows.
The zero-point energy is 34.5 meV/atom. The vibrational free energy is -50.0 meV/atom at 300 K and -426.5 at 900 K, with entropies of 5.45 and 8.58 k per atom.

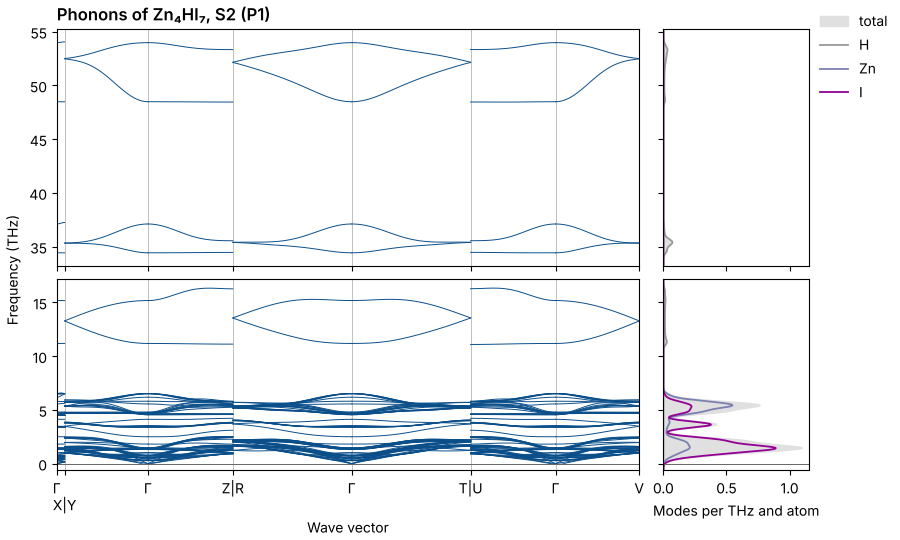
The phonon dispersion of S2, at +0.9 meV/atom, and its density of states by element, from finite displacements in a supercell of 768 atoms in the learned potential, with no splitting of longitudinal and transverse optical modes at Γ (the frequency axis is broken). No branch is imaginary by more than 0.1i THz. The search's smaller supercell had given 0.68i THz at q = (0.5, 0, 0), which this one doesn't bear out. The top tenth of the frequency range, which ends near 54.0 THz, is 99% H by kinetic energy, and the lowest 15% of the modes are 81% I and 19% Zn.

## S3, at +1.1 meV/atom

Harmonic phonons, in a supercell of 72 atoms: the mean frequency is 5.39 THz and the highest 52.13 THz.
At Γ, in THz: 0.00 0.00 0.00 0.48 0.50 0.87 0.87 1.02 1.08 1.15 1.19 1.38 1.40 1.49 1.55 1.57 1.62 1.63 1.67 1.72 1.78 1.79 1.84 1.84 1.87 1.87 2.00 2.03 2.06 2.10 2.16 2.19 2.20 2.23 2.27 2.31 2.92 2.93 3.62 3.65 3.71 3.93 4.03 4.14 4.33 4.50 4.70 4.71 4.78 4.85 4.91 4.94 5.11 5.16 5.30 5.47 5.52 5.56 5.58 5.65 5.69 5.73 5.78 5.87 6.11 6.27 14.54 14.62 26.99 27.09 51.79 52.10
At the few wave vectors tested for instability, no mode lies below 0.3i THz.
The zero-point energy is 33.4 meV/atom. The vibrational free energy is -48.9 meV/atom at 300 K and -421.0 at 900 K, with entropies of 5.36 and 8.50 k per atom.

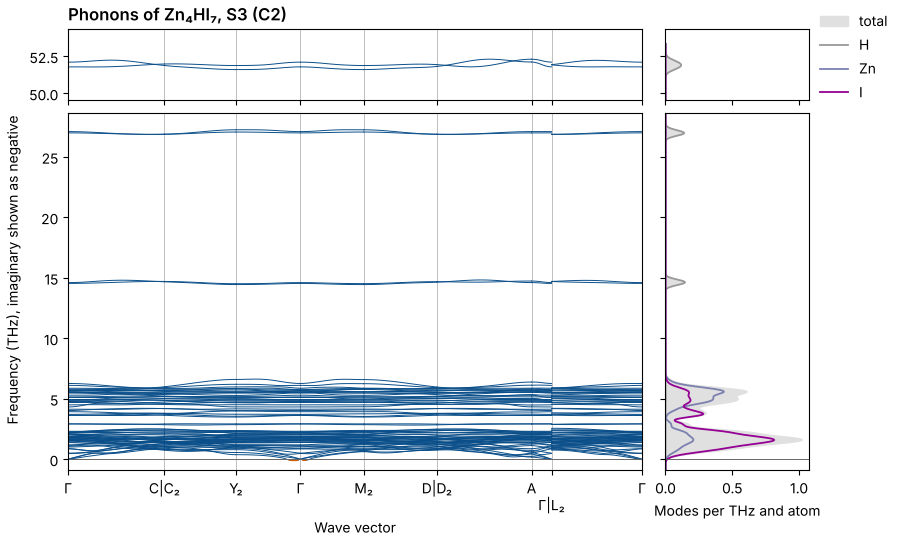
The phonon dispersion of S3, at +1.1 meV/atom, and its density of states by element, from finite displacements in a supercell of 768 atoms in the learned potential, with no splitting of longitudinal and transverse optical modes at Γ (the frequency axis is broken). No branch is imaginary by more than 0.1i THz. The top tenth of the frequency range, which ends near 52.3 THz, is 99% H by kinetic energy, and the lowest 15% of the modes are 80% I and 20% Zn.
